# The statistical mechanics of Fe5Pd4O2F14

The nominal charges in Fe5Pd4O2F14 are Fe +2, Pd +2, O -2 and F -1. This works out the orderings within each of its polymorphs, which polymorph is lowest at each temperature, and whether it would split into other compounds. These energies come from a learned interatomic potential, not from DFT, and are for static structures at zero pressure. Heights are in meV per atom above the lowest state that the search found. A structure is given by its space group, its conventional cell in Å and degrees, and one atom of each site, with its Wyckoff position and fractional coordinates. Wave vectors and meshes refer to the primitive cell that was calculated, which isn't always the one printed. An atom's neighbours are those within 1.2 times the distance of its nearest, with each distance scaled by the two atoms' covalent radii, and any within the sum of those radii.

## Exchanges

The energy in eV to exchange two atoms and relax, from the cheapest to the dearest exchange tried:
In S1, in a cell of 50 atoms: O with F, 1.94 to 2.35; Fe with Pd, 2.32 to 3.84.
In S2, in a cell of 50 atoms: O with F, 1.59 to 2.38; Fe with Pd, 3.24 to 3.90.
In S3, in a cell of 50 atoms: O with F, 1.21 to 2.38; Fe with Pd, 3.08 to 3.74.
In S4, in a cell of 50 atoms: O with F, 1.41 to 2.38; Fe with Pd, 2.85 to 3.85.
In S5, in a cell of 50 atoms: O with F, 1.80 to 2.29; Fe with Pd, 2.96 to 3.60.
In S6, in a cell of 50 atoms: O with F, 1.55 to 2.37; Fe with Pd, 2.35 to 3.80.
In S7, in a cell of 50 atoms: O with F, 1.13 to 2.32; Fe with Pd, 2.27 to 3.87.
In S8, in a cell of 50 atoms: O with F, 1.32 to 2.30; Fe with Pd, 2.26 to 3.74.
In S9, in a cell of 50 atoms: O with F, 1.02 to 2.25; Fe with Pd, 3.16 to 3.75.
In S10, in a cell of 50 atoms: O with F, 1.04 to 2.39; Fe with Pd, 2.02 to 3.70.
In S11, in a cell of 50 atoms: O with F, 1.08 to 2.30; Fe with Pd, 2.67 to 3.79.
In S12, in a cell of 50 atoms: O with F, 1.08 to 2.31; Fe with Pd, 2.27 to 3.80.

## Competing phases

181 phases of these elements were relaxed in the same potential. They are known or predicted structures, some with an element swapped. The lowest mixture of them with the composition Fe5Pd4O2F14, by shares of the atoms, with formation energies in eV per atom:
0.7200 of FeF3 (R-3c), -2.5674
0.0600 of FeOF (P42/m), -2.1032
0.1200 of PdO (P42/mmc), -0.5605
0.1000 of Pd (Fm-3m), 0.0000
The mixture's formation energy is -2.0420 and that of the lowest state of Fe5Pd4O2F14 is -1.8959 eV per atom, so the crystal lies 146.1 meV/atom above the mixture at 0 K, without zero-point energy. At 0 K in this potential, Fe5Pd4O2F14 is unstable against decomposition into FeF3, FeOF, PdO and Pd. A competing phase that the list lacks would raise that height.

Other phases, with the space group that each started in, its formation energy in eV per atom and its height in meV per atom above that mixture's plane:
FeOF (Pmc21) -2.100, +3
FeOF (Pmn21) -2.097, +6
FeF3 (P321) -2.556, +12
Fe2O3 (R-3c) -1.718, +14
Pd (P63/mmc) 0.014, +14
FeOF (I41/a) -2.083, +21
FeF3 (Fd-3m) -2.540, +28
Pd (P63/mmc) 0.030, +30
Fe2O3 (Ia-3) -1.697, +35
Fe6O5F7 (Pm) -2.129, +53
Fe6O5F7 (C2) -2.126, +56
Fe6O5F7 (P1) -2.123, +59
Fe6O5F7 (C2) -2.120, +62
Fe2O3 (Pbcn) -1.668, +63
Fe4O3F5 (Imm2) -2.153, +69
Fe3O2F4 (Pmn21) -2.191, +70
Fe4O3F5 (Amm2) -2.151, +70
Fe3O2F4 (Pmn21) -2.190, +71
Fe3O2F4 (P42/mnm) -2.189, +72
Fe3O2F4 (C2) -2.188, +73
FePdO2 (R-3m) -1.149, +74
Fe2OF3 (Pmn21) -2.260, +80
Fe2OF3 (Amm2) -2.259, +80
Fe4O3F5 (Cm) -2.140, +81
Fe6O7F5 (Pm) -1.934, +91
Fe6O7F5 (C2) -1.933, +91
Fe3OF5 (C2/m) -2.327, +92
Fe3OF5 (P2/m) -2.326, +92
Fe3OF5 (Pmn21) -2.326, +93
Fe2OF3 (Amm2) -2.246, +94
Fe3OF5 (Cmmm) -2.324, +94
Fe6O7F5 (C2) -1.929, +95
Fe3O4 (Fd-3m) -1.669, +106
Fe3O4 (C2/c) -1.669, +106
Fe6OF11 (Amm2) -2.391, +106
Fe5OF11 (P1) -2.382, +107
FeF2 (P42/mnm) -2.468, +108
Fe10OF19 (Amm2) -2.420, +109
Fe5O4F8 (Cmmm) -2.125, +113
Fe6OF11 (Amm2) -2.382, +116
Fe6OF11 (C2) -2.381, +116
Fe4OF7 (Amm2) -2.342, +116
Fe4OF7 (Imm2) -2.340, +118
Fe4OF7 (Cm) -2.336, +122
Fe4O5F3 (Amm2) -1.855, +130
FeF2 (Pbcn) -2.443, +133
Fe4O5F3 (Imm2) -1.851, +134
Fe4O5F3 (Cm) -1.851, +134
Fe5O8 (P4332) -1.570, +138
Fe5OF11 (P1) -2.348, +140
Fe3O4F2 (Pnnm) -1.796, +149
Fe3O4F2 (P21/c) -1.788, +158
Fe3O4F2 (C2/m) -1.787, +158
Fe3O4F2 (P42/mnm) -1.783, +162
Fe5O7 (C2/m) -1.587, +171
Fe13O19 (C2/m) -1.570, +171
Fe2PdO5 (C2/c) -1.190, +173
Fe5O8 (C2/m) -1.526, +183
Fe5O8 (R-3m) -1.522, +186
Fe5O4F8 (F222) -2.050, +188
FeF2 (P4/nbm) -2.383, +194
FePd8 (I4/mmm) -0.095, +199
Pd7O8 (Pm-3) -0.392, +206
Fe2O3F (Pmn21) -1.660, +206
Fe2O3F (Imma) -1.651, +216
Fe2O3F (C2) -1.651, +216
Fe2O3F (Cmcm) -1.643, +224
Fe6O7F6 (C2/m) -1.821, +230
FePd3O6 (Cmmm) -0.705, +232
FePd7 (I4/mmm) -0.098, +233
Fe4O5 (Cmcm) -1.560, +240
Fe5O8 (F-43m) -1.465, +243
Fe7O3F9 (P1) -2.100, +256
Fe2O2F3 (C2/c) -1.902, +263
Fe3O5F (Pmn21) -1.523, +265
Fe3O5F (P2/m) -1.522, +265
Pd2O3 (Cmmm) -0.407, +266
Fe3O5F (Amm2) -1.511, +277
Fe3O5F (P-1) -1.510, +278
FeOF3 (P-1) -1.972, +306
Fe4O7F (Imm2) -1.440, +308
Fe4O7F (Amm2) -1.438, +310
Fe4O7F (Cm) -1.437, +311
FePd5 (Cmmm) -0.127, +314
Fe6O11F (Amm2) -1.394, +314
Fe6O11F (C2) -1.384, +325
Fe6O11F (Amm2) -1.383, +326
Pd3O4 (Pm-3n) -0.311, +330
Fe2F7 (P21) -2.195, +370
FePdF6 (R-3) -1.861, +376
Fe3Pd13 (Amm2) -0.120, +376
Fe8O9 (P-1) -1.438, +401
Fe7O8 (Fm-3m) -1.432, +402
Fe9O10 (P-1) -1.440, +404
FePdO4 (I41md) -0.782, +407
PdO2 (P63mc) -0.335, +412
PdO2 (P-3m1) -0.335, +413
Fe10O11 (P-1) -1.430, +418
Fe10O11 (P-1) -1.427, +421
PdO2 (Pnnm) -0.324, +424
FeO2 (Pnma) -1.205, +425
Fe10O11 (P-1) -1.423, +425
FeO2 (Pm) -1.194, +436
FeO2 (I4/m) -1.194, +436
Fe2Pd7 (Fmmm) -0.148, +441
Fe17O18 (P-1) -1.411, +452
Fe2F7 (C2/c) -2.108, +456
Fe2F7 (P21/c) -2.103, +461
PdF2 (P21/c) -1.232, +462
PdO2 (P42/mnm) -0.276, +472
Fe7O7F (P-6m2) -1.454, +474
Fe38O39 (P-1) -1.395, +480
PdF2 (Pa-3) -1.210, +484
Fe8O17 (P1) -1.123, +487
FeO2 (P-3m1) -1.142, +488
PdF2 (P42/mnm) -1.197, +497
FePd3 (Pm-3m) -0.159, +503
FePd3 (I4/mmm) -0.158, +504
FeO (Fm-3m) -1.376, +509
FePd3 (I4/mmm) -0.149, +513
FeO (P42/mmc) -1.327, +558
Pd2OF3 (Pm) -0.892, +565
Fe3Pd8 (C2/m) -0.152, +571
Pd2O2F3 (C2/c) -0.826, +584
FeO2F2 (P-3m1) -1.397, +597
Fe2Pd5 (C2/c) -0.132, +625
FeF4 (I41/a) -1.921, +641
FeF4 (P21/c) -1.920, +642
Pd2F5 (C2/c) -1.165, +650
PdF3 (R-3c) -1.222, +684
PdF3 (R-3) -1.222, +684
FePd2 (Pnma) -0.166, +717
FePd2 (I4/mmm) -0.162, +721
Fe11Pd21 (P4/mmm) -0.152, +758
FePd2 (P-3m1) -0.114, +769
PdF3 (P321) -1.130, +775
PdO2F2 (P-1) -0.668, +797
Fe3Pd5 (P4/mmm) -0.153, +840
Fe3Pd5 (Cmmm) -0.151, +842
PdF4 (I41md) -1.104, +928
Fe2Pd3 (Cmcm) -0.122, +937
Fe5Pd7 (C2/m) -0.110, +994
Fe3Pd4 (C2/m) -0.108, +1026
Fe4Pd5 (I4/mmm) -0.113, +1064
O2 (C2/m) 0.000, +1121
O2 (P41212) 0.000, +1121
FePd (P4/mmm) -0.131, +1193
PdO2F5 (P1) -0.634, +1234
FeF6 (C2/c) -1.316, +1240
PdF5 (C2/c) -0.741, +1376
FeF6 (Pnma) -1.158, +1398
Fe2F13 (P-1) -1.144, +1411
Fe3Pd2 (P4/mmm) -0.089, +1500
PdF6 (Pnma) -0.539, +1639
O2F (P1) 0.054, +1648
Pd2F13 (P-1) -0.544, +1658
Fe2Pd (Fd-3m) -0.008, +1757
Fe2Pd (P-3m1) 0.016, +1781
OF (P1) 0.047, +1878
Fe3Pd (Cmmm) 0.004, +1990
Fe3Pd (Pm-3m) 0.015, +2001
OF2 (Pnma) 0.077, +2144
OF3 (P1) 0.064, +2250
F2 (C2/c) 0.000, +2541
F2 (Cmce) 0.001, +2541
F2 (C2/m) 0.002, +2542
F2 (C2/m) 0.002, +2543
Fe (Im-3m) 0.000, +2648
Fe (I4/mmm) 0.000, +2648
Fe (Fmmm) 0.000, +2648
Fe (Fm-3m) 0.152, +2800

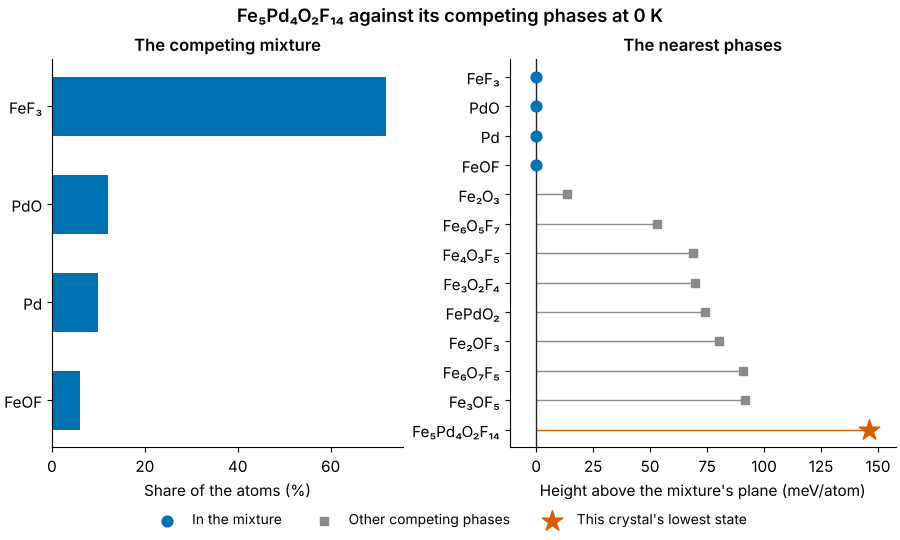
At 0 K the lowest state of Fe5Pd4O2F14 lies 146.1 meV/atom above the lowest mixture of the competing phases that were tried, which by shares of the atoms is 72% FeF3, 12% PdO, 10% Pd and 6.0% FeOF. On the right, the lowest form of each nearby phase is set against a plane through the mixture's energies.

## The polymorphs against temperature

A polymorph is one ordered structure, or one framework with all its orderings, and states of nearly the same structure count as one. Its free energy is its static energy, with the free energy of its own orderings if it has any, plus harmonic vibrations, which for a framework are interpolated between those of up to three orderings. The symmetry copies of a framework's lowest ordering don't count as entropy in it. Polymorphs don't mix: at each temperature the crystal takes the one of lowest free energy. The harmonic estimate flatters floppy frameworks, above all when hot, and knows nothing of melting. Orderings are worked out for only a few frameworks at most, so any other polymorph has no entropy of mixing, and its free energy is an upper bound.

The polymorphs in order of free energy at 300 K, with the space group (at a tolerance of its own, so it can differ from the other tables') and the volume in Å³/atom of the lowest state, and the energy in meV per atom above the products: static, and then the free energy at 100, 300, 600 and 900 K:
S2, P-1, 14.24: +146.4; +142.5, +138.3, +131.1, +123.7
S1, C2/c, 14.21: +146.1; +142.4, +138.3, +131.5, +124.4
S3, P-1, 14.43: +147.2; +143.2, +138.8, +131.2, +123.5
S4, P-1, 14.60: +148.1; +143.9, +139.3, +131.5, +123.5
S5, C2/c, 13.96: +148.2; +144.6, +141.0, +134.7, +128.2
S6, P-1, 14.02: +148.6; +144.9, +141.2, +134.7, +128.0
S7, P1, 14.23: +149.2; +145.4, +141.2, +134.2, +126.9
S8, P1, 14.38: +150.5; +146.4, +142.0, +134.5, +126.8
S10, P1, 14.28: +151.1; +146.9, +142.4, +134.6, +126.7
S11, P1, 14.28: +151.6; +147.5, +143.1, +135.5, +127.7
S9, P1, 14.06: +150.6; +146.9, +143.1, +136.5, +129.8
S13, P1, 14.43: +152.2; +148.0, +143.2, +135.2, +127.0
S12, P1, 14.35: +151.9; +148.0, +143.9, +136.7, +129.4
S326, P1, 13.03: +182.0; +179.1, +176.4, +171.6, +166.7

Would Fe5Pd4O2F14 split into other compounds? At each temperature in K, its lowest polymorph, that polymorph's free energy in meV per atom above the products', so that it splits where this is positive, and the reaction:
0 (static): S1, +146.1; 2 Fe5Pd4O2F14 → 9 FeF3 + FeOF + 3 PdO + 5 Pd
100: S1, +142.4; 2 Fe5Pd4O2F14 → FeOF + 3 PdO + 5 Pd + 9 FeF3
200: S1, +140.5; 2 Fe5Pd4O2F14 → FeOF + 3 PdO + 5 Pd + 9 FeF3
300: S2, +138.3; 2 Fe5Pd4O2F14 → FeOF + 3 PdO + 5 Pd + 9 FeF3
450: S2, +134.7; 2 Fe5Pd4O2F14 → FeOF + 3 PdO + 5 Pd + 9 FeF3
600: S2, +131.1; 2 Fe5Pd4O2F14 → FeOF + 3 PdO + 5 Pd + 9 FeF3
750: S3, +127.4; 2 Fe5Pd4O2F14 → FeOF + 3 PdO + 5 Pd + 9 FeF3
900: S4, +123.5; 2 Fe5Pd4O2F14 → FeOF + 3 PdO + 5 Pd + 9 FeF3

In this potential, at 100, 200, 300, 450, 600, 750 and 900 K Fe5Pd4O2F14 is unstable, and would split into FeF3, FeOF, Pd and PdO. The products are the lowest mixture of the competing phases at each temperature, as ordered harmonic solids or ideal gases at 1 bar. There are no liquids, so a temperature at which a gas appears is rough. They form no solid solutions, which flatters a hot crystal. Nothing here says how fast it would split.

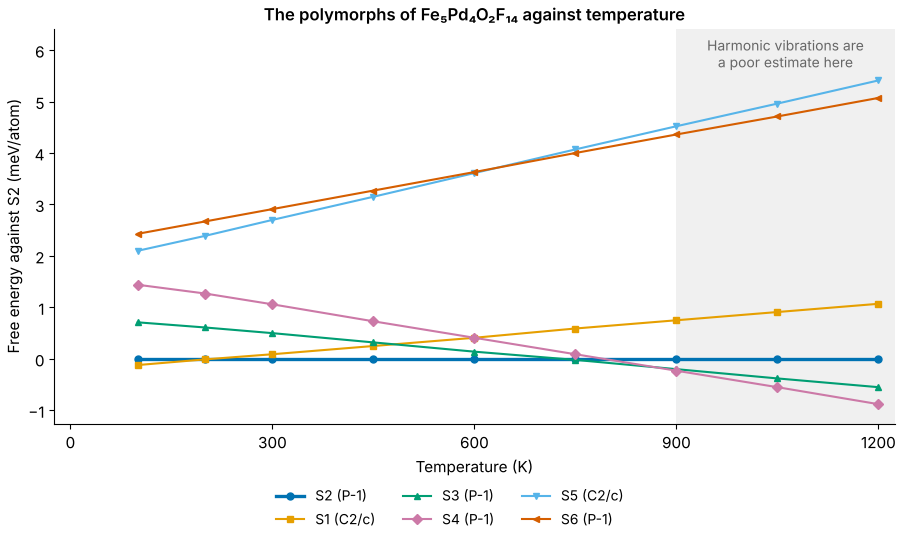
The free energies of the 6 polymorphs that come nearest to the lowest at some temperature up to 900 K, each with harmonic vibrations and any orderings of its own. The lowest is S1 from 100 to 200 K, S2 from 300 to 600 K, S3 at 750 K and S4 at 900 K. The next is S1 at 300 K, 0.1 meV/atom higher, and S3 at 900 K, 0.0 meV/atom higher.

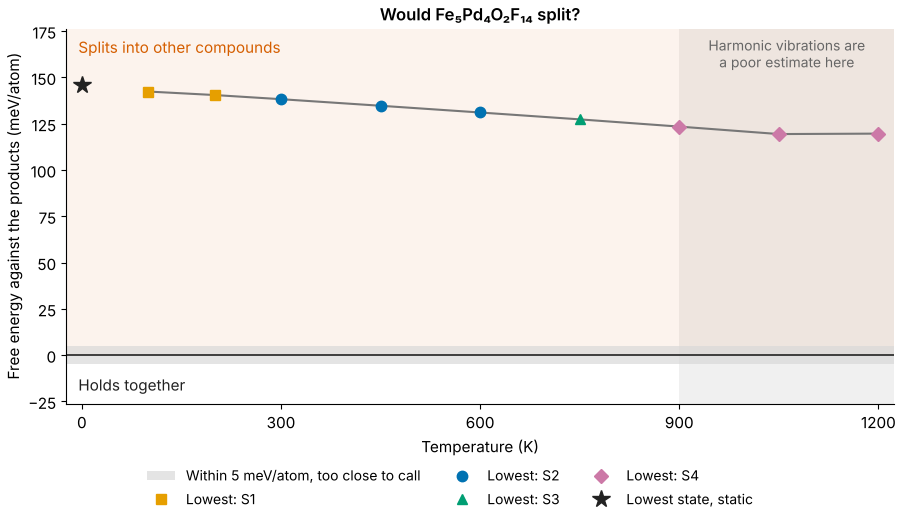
The free energy of the lowest polymorph against the lowest products at each temperature, in the learned potential with harmonic vibrations on both sides. It lies at +138.3 meV/atom at 300 K and +123.5 at 900 K. The products are FeF3, FeOF, Pd and PdO at 300 K, and the same at 900 K. By 1200 K they are FeF3, FeOF, Pd and O2 gas. They form no solid solutions, and nothing is allowed to melt.
